# Local structure and the atoms' vibrations: Sr2SnB12O21, polymorph F1

The nominal charges in Sr2SnB12O21 are Sr +2, Sn +2, B +3 and O -2.

The phonons here are calculated in the learned interatomic potential that was used for the structure search.

Total scattering and X-ray absorption fine structure see distances between atoms, blurred by vibration. Neighbours tend to move together, so the blur is less than their separate motions would give. For two atoms joined by the unit vector d, the mean square relative displacement is σ² = d·U₁·d + d·U₂·d − 2⟨(d·u₁)(d·u₂)⟩, where U is an atom's own mean square displacement and the last term is summed over all the phonons with their phases.

Polymorph F1's values are those of ordering F1-1 (P1, 36 atoms) alone. It stands for 100% of the weight at 300 K, which is its own and that of any other orderings that weren't calculated and are assigned to it. It is periodic, so disorder among the sites isn't included.

## Polymorph F1

The phonons are the learned potential's, from a supercell of 3924 atoms and a mesh of 8×8×6 wave vectors. Distances are those of its static structure, with no thermal expansion.

### Near contacts

Each row is a set of contacts that symmetry makes equal, in the first shell of its two elements. Two elements are listed if their shortest distance is within 1.25 times the larger of their nearest-neighbour distances. A shell ends at the widest gap in their distances that begins within 1.35 times the shortest. σ² is in Å². The last column is the share of the two atoms' separate motion at 300 K that their moving together removes.

| Pair | Length (Å) | In the primitive cell | σ² at 20 K | σ² at 100 K | σ² at 200 K | σ² at 300 K | σ² at 450 K | σ² at 600 K | Correlation |
| --- | --- | --- | --- | --- | --- | --- | --- | --- | --- |
| B–O | 1.410 | 1 | 0.0024 | 0.0024 | 0.0024 | 0.0025 | 0.0026 | 0.0029 | 60% |
| B–O | 1.414 | 1 | 0.0024 | 0.0024 | 0.0024 | 0.0025 | 0.0027 | 0.0029 | 60% |
| B–O | 1.415 | 1 | 0.0024 | 0.0024 | 0.0024 | 0.0025 | 0.0026 | 0.0029 | 61% |
| B–O | 1.417 | 1 | 0.0024 | 0.0024 | 0.0025 | 0.0025 | 0.0027 | 0.0030 | 59% |
| B–O | 1.418 | 1 | 0.0024 | 0.0024 | 0.0024 | 0.0025 | 0.0026 | 0.0029 | 60% |
| B–O | 1.420 | 1 | 0.0024 | 0.0025 | 0.0025 | 0.0026 | 0.0028 | 0.0031 | 60% |
| B–O | 1.423 | 1 | 0.0024 | 0.0024 | 0.0025 | 0.0025 | 0.0027 | 0.0030 | 59% |
| B–O | 1.424 | 1 | 0.0024 | 0.0025 | 0.0025 | 0.0026 | 0.0028 | 0.0031 | 56% |
| B–O | 1.424 | 1 | 0.0025 | 0.0025 | 0.0025 | 0.0026 | 0.0027 | 0.0030 | 60% |
| B–O | 1.429 | 1 | 0.0025 | 0.0025 | 0.0025 | 0.0026 | 0.0028 | 0.0032 | 61% |
| B–O | 1.431 | 1 | 0.0025 | 0.0025 | 0.0025 | 0.0026 | 0.0028 | 0.0031 | 58% |
| B–O | 1.432 | 1 | 0.0025 | 0.0025 | 0.0025 | 0.0026 | 0.0028 | 0.0031 | 58% |
| B–O | 1.433 | 1 | 0.0025 | 0.0025 | 0.0026 | 0.0026 | 0.0029 | 0.0032 | 56% |
| B–O | 1.435 | 1 | 0.0025 | 0.0025 | 0.0025 | 0.0026 | 0.0028 | 0.0032 | 55% |
| B–O | 1.436 | 1 | 0.0025 | 0.0025 | 0.0026 | 0.0026 | 0.0029 | 0.0032 | 54% |
| B–O | 1.436 | 1 | 0.0025 | 0.0025 | 0.0026 | 0.0026 | 0.0028 | 0.0032 | 54% |
| B–O | 1.441 | 1 | 0.0025 | 0.0026 | 0.0026 | 0.0027 | 0.0029 | 0.0033 | 54% |
| B–O | 1.441 | 1 | 0.0026 | 0.0026 | 0.0026 | 0.0027 | 0.0029 | 0.0032 | 57% |
| B–O | 1.441 | 1 | 0.0026 | 0.0026 | 0.0027 | 0.0029 | 0.0032 | 0.0036 | 51% |
| B–O | 1.442 | 1 | 0.0025 | 0.0026 | 0.0026 | 0.0027 | 0.0030 | 0.0033 | 54% |
| B–O | 1.442 | 1 | 0.0025 | 0.0025 | 0.0026 | 0.0026 | 0.0028 | 0.0032 | 55% |
| B–O | 1.448 | 1 | 0.0027 | 0.0027 | 0.0028 | 0.0030 | 0.0034 | 0.0038 | 50% |
| B–O | 1.448 | 1 | 0.0026 | 0.0026 | 0.0026 | 0.0027 | 0.0030 | 0.0033 | 57% |
| B–O | 1.448 | 1 | 0.0026 | 0.0027 | 0.0028 | 0.0029 | 0.0033 | 0.0037 | 50% |
| B–O | 1.450 | 1 | 0.0027 | 0.0027 | 0.0027 | 0.0028 | 0.0031 | 0.0035 | 57% |
| B–O | 1.450 | 1 | 0.0027 | 0.0027 | 0.0027 | 0.0028 | 0.0031 | 0.0035 | 55% |
| B–O | 1.455 | 1 | 0.0027 | 0.0027 | 0.0028 | 0.0030 | 0.0034 | 0.0039 | 49% |
| B–O | 1.460 | 1 | 0.0027 | 0.0027 | 0.0027 | 0.0028 | 0.0031 | 0.0035 | 55% |
| B–O | 1.474 | 1 | 0.0028 | 0.0028 | 0.0029 | 0.0030 | 0.0033 | 0.0038 | 52% |
| B–O | 1.480 | 1 | 0.0029 | 0.0029 | 0.0030 | 0.0031 | 0.0035 | 0.0040 | 51% |
| B–O | 1.511 | 1 | 0.0031 | 0.0031 | 0.0032 | 0.0033 | 0.0038 | 0.0044 | 45% |
| B–O | 1.511 | 1 | 0.0031 | 0.0031 | 0.0032 | 0.0033 | 0.0037 | 0.0043 | 45% |
| B–O | 1.516 | 1 | 0.0031 | 0.0031 | 0.0032 | 0.0034 | 0.0038 | 0.0044 | 45% |
| B–O | 1.522 | 1 | 0.0032 | 0.0032 | 0.0032 | 0.0034 | 0.0039 | 0.0045 | 43% |
| B–O | 1.525 | 1 | 0.0032 | 0.0032 | 0.0033 | 0.0034 | 0.0039 | 0.0045 | 40% |
| B–O | 1.531 | 1 | 0.0033 | 0.0033 | 0.0034 | 0.0035 | 0.0041 | 0.0047 | 42% |
| B–O | 1.533 | 1 | 0.0032 | 0.0032 | 0.0033 | 0.0035 | 0.0040 | 0.0047 | 39% |
| B–O | 1.533 | 1 | 0.0033 | 0.0033 | 0.0034 | 0.0036 | 0.0041 | 0.0048 | 42% |
| B–O | 1.534 | 1 | 0.0033 | 0.0033 | 0.0034 | 0.0035 | 0.0041 | 0.0047 | 42% |
| B–O | 1.534 | 1 | 0.0033 | 0.0033 | 0.0034 | 0.0036 | 0.0041 | 0.0047 | 39% |
| B–O | 1.535 | 1 | 0.0033 | 0.0033 | 0.0034 | 0.0037 | 0.0042 | 0.0050 | 41% |
| B–O | 1.538 | 1 | 0.0033 | 0.0033 | 0.0034 | 0.0037 | 0.0042 | 0.0049 | 43% |
| B–O | 1.544 | 1 | 0.0033 | 0.0033 | 0.0034 | 0.0036 | 0.0042 | 0.0049 | 38% |
| B–O | 1.546 | 1 | 0.0033 | 0.0034 | 0.0035 | 0.0037 | 0.0042 | 0.0049 | 37% |
| B–O | 1.547 | 1 | 0.0034 | 0.0034 | 0.0035 | 0.0037 | 0.0043 | 0.0051 | 41% |
| B–O | 1.547 | 1 | 0.0033 | 0.0034 | 0.0035 | 0.0037 | 0.0042 | 0.0050 | 37% |
| B–O | 1.564 | 1 | 0.0036 | 0.0037 | 0.0039 | 0.0043 | 0.0051 | 0.0061 | 36% |
| B–O | 1.567 | 1 | 0.0037 | 0.0038 | 0.0039 | 0.0043 | 0.0051 | 0.0061 | 37% |
| Sr–B | 3.079 | 1 | 0.0035 | 0.0041 | 0.0054 | 0.0070 | 0.0096 | 0.0123 | 20% |
| Sr–B | 3.087 | 1 | 0.0036 | 0.0042 | 0.0056 | 0.0073 | 0.0100 | 0.0129 | 21% |
| Sr–B | 3.090 | 1 | 0.0036 | 0.0042 | 0.0057 | 0.0075 | 0.0103 | 0.0133 | 19% |
| Sr–B | 3.091 | 1 | 0.0036 | 0.0042 | 0.0056 | 0.0073 | 0.0100 | 0.0129 | 20% |
| Sr–B | 3.157 | 1 | 0.0033 | 0.0037 | 0.0050 | 0.0065 | 0.0088 | 0.0113 | 26% |
| Sr–B | 3.172 | 1 | 0.0033 | 0.0037 | 0.0049 | 0.0064 | 0.0087 | 0.0112 | 25% |
| Sr–B | 3.173 | 1 | 0.0033 | 0.0039 | 0.0053 | 0.0069 | 0.0096 | 0.0123 | 22% |
| Sr–B | 3.177 | 1 | 0.0033 | 0.0040 | 0.0055 | 0.0072 | 0.0100 | 0.0128 | 20% |
| Sr–B | 3.223 | 1 | 0.0038 | 0.0048 | 0.0070 | 0.0095 | 0.0133 | 0.0173 | 18% |
| Sr–B | 3.233 | 1 | 0.0037 | 0.0046 | 0.0067 | 0.0090 | 0.0127 | 0.0165 | 17% |
| Sr–B | 3.238 | 1 | 0.0037 | 0.0047 | 0.0070 | 0.0094 | 0.0133 | 0.0173 | 18% |
| Sr–B | 3.240 | 1 | 0.0036 | 0.0045 | 0.0065 | 0.0087 | 0.0123 | 0.0159 | 19% |
| Sr–B | 3.424 | 1 | 0.0035 | 0.0040 | 0.0053 | 0.0069 | 0.0094 | 0.0121 | 25% |
| Sr–B | 3.433 | 1 | 0.0035 | 0.0040 | 0.0054 | 0.0070 | 0.0096 | 0.0123 | 24% |
| Sr–B | 3.435 | 1 | 0.0035 | 0.0041 | 0.0055 | 0.0071 | 0.0098 | 0.0126 | 24% |
| Sr–B | 3.435 | 1 | 0.0035 | 0.0040 | 0.0054 | 0.0071 | 0.0097 | 0.0125 | 24% |
| Sr–B | 3.473 | 1 | 0.0035 | 0.0042 | 0.0059 | 0.0079 | 0.0110 | 0.0142 | 12% |
| Sr–B | 3.481 | 1 | 0.0036 | 0.0043 | 0.0061 | 0.0081 | 0.0113 | 0.0147 | 11% |
| Sr–B | 3.484 | 1 | 0.0037 | 0.0046 | 0.0066 | 0.0088 | 0.0124 | 0.0161 | 17% |
| Sr–B | 3.488 | 1 | 0.0036 | 0.0043 | 0.0061 | 0.0081 | 0.0113 | 0.0146 | 12% |
| Sr–B | 3.494 | 1 | 0.0036 | 0.0043 | 0.0061 | 0.0081 | 0.0113 | 0.0146 | 11% |
| Sr–B | 3.500 | 1 | 0.0037 | 0.0046 | 0.0067 | 0.0091 | 0.0128 | 0.0166 | 13% |
| Sr–B | 3.501 | 1 | 0.0037 | 0.0046 | 0.0067 | 0.0090 | 0.0126 | 0.0163 | 13% |
| Sr–B | 3.506 | 1 | 0.0037 | 0.0047 | 0.0068 | 0.0092 | 0.0130 | 0.0169 | 15% |
| Sr–B | 3.562 | 1 | 0.0040 | 0.0051 | 0.0076 | 0.0103 | 0.0146 | 0.0190 | 6% |
| Sr–B | 3.574 | 1 | 0.0038 | 0.0048 | 0.0069 | 0.0093 | 0.0131 | 0.0170 | 10% |
| Sr–B | 3.577 | 1 | 0.0040 | 0.0051 | 0.0075 | 0.0102 | 0.0145 | 0.0188 | 5% |
| Sr–B | 3.590 | 1 | 0.0039 | 0.0049 | 0.0071 | 0.0095 | 0.0134 | 0.0174 | 10% |
| Sr–B | 3.688 | 1 | 0.0036 | 0.0042 | 0.0057 | 0.0074 | 0.0103 | 0.0133 | 15% |
| Sr–B | 3.690 | 1 | 0.0035 | 0.0041 | 0.0055 | 0.0072 | 0.0100 | 0.0129 | 16% |
| Sr–B | 3.692 | 1 | 0.0035 | 0.0042 | 0.0057 | 0.0076 | 0.0105 | 0.0135 | 14% |
| Sr–B | 3.707 | 1 | 0.0035 | 0.0041 | 0.0056 | 0.0074 | 0.0103 | 0.0132 | 14% |
| Sr–B | 4.083 | 1 | 0.0037 | 0.0043 | 0.0059 | 0.0078 | 0.0109 | 0.0140 | 11% |
| Sr–B | 4.085 | 1 | 0.0038 | 0.0045 | 0.0063 | 0.0083 | 0.0115 | 0.0148 | 11% |
| Sr–B | 4.089 | 1 | 0.0037 | 0.0043 | 0.0060 | 0.0079 | 0.0110 | 0.0142 | 11% |
| Sr–B | 4.092 | 1 | 0.0038 | 0.0044 | 0.0061 | 0.0081 | 0.0113 | 0.0145 | 11% |
| Sr–O | 2.478 | 1 | 0.0031 | 0.0034 | 0.0043 | 0.0056 | 0.0076 | 0.0098 | 40% |
| Sr–O | 2.487 | 1 | 0.0031 | 0.0034 | 0.0044 | 0.0056 | 0.0078 | 0.0100 | 37% |
| Sr–O | 2.488 | 1 | 0.0032 | 0.0035 | 0.0045 | 0.0058 | 0.0079 | 0.0102 | 38% |
| Sr–O | 2.497 | 1 | 0.0032 | 0.0035 | 0.0045 | 0.0058 | 0.0080 | 0.0103 | 38% |
| Sr–O | 2.652 | 1 | 0.0037 | 0.0044 | 0.0062 | 0.0083 | 0.0118 | 0.0154 | 16% |
| Sr–O | 2.663 | 1 | 0.0037 | 0.0044 | 0.0062 | 0.0083 | 0.0117 | 0.0152 | 15% |
| Sr–O | 2.674 | 1 | 0.0037 | 0.0044 | 0.0061 | 0.0083 | 0.0117 | 0.0152 | 17% |
| Sr–O | 2.692 | 1 | 0.0039 | 0.0046 | 0.0065 | 0.0088 | 0.0125 | 0.0163 | 15% |
| Sr–O | 2.702 | 1 | 0.0045 | 0.0054 | 0.0079 | 0.0108 | 0.0154 | 0.0202 | 22% |
| Sr–O | 2.723 | 1 | 0.0046 | 0.0057 | 0.0084 | 0.0116 | 0.0167 | 0.0219 | 17% |
| Sr–O | 2.730 | 1 | 0.0047 | 0.0059 | 0.0089 | 0.0123 | 0.0177 | 0.0232 | 17% |
| Sr–O | 2.742 | 1 | 0.0047 | 0.0059 | 0.0088 | 0.0122 | 0.0175 | 0.0230 | 18% |
| Sr–O | 2.766 | 1 | 0.0049 | 0.0061 | 0.0091 | 0.0125 | 0.0180 | 0.0237 | 3% |
| Sr–O | 2.770 | 1 | 0.0049 | 0.0060 | 0.0089 | 0.0123 | 0.0178 | 0.0233 | 4% |
| Sr–O | 2.788 | 1 | 0.0054 | 0.0074 | 0.0117 | 0.0165 | 0.0241 | 0.0317 | −11% |
| Sr–O | 2.813 | 1 | 0.0052 | 0.0067 | 0.0103 | 0.0144 | 0.0208 | 0.0274 | −5% |
| Sr–O | 2.824 | 1 | 0.0047 | 0.0054 | 0.0076 | 0.0104 | 0.0148 | 0.0194 | 9% |
| Sr–O | 2.842 | 1 | 0.0047 | 0.0054 | 0.0078 | 0.0106 | 0.0151 | 0.0197 | 8% |
| Sr–O | 2.842 | 1 | 0.0047 | 0.0054 | 0.0077 | 0.0105 | 0.0150 | 0.0197 | 8% |
| Sr–O | 2.870 | 1 | 0.0048 | 0.0056 | 0.0081 | 0.0111 | 0.0158 | 0.0207 | 7% |
| Sn–O | 2.281 | 1 | 0.0030 | 0.0035 | 0.0046 | 0.0060 | 0.0083 | 0.0108 | 37% |
| Sn–O | 2.339 | 1 | 0.0034 | 0.0045 | 0.0065 | 0.0089 | 0.0126 | 0.0165 | 31% |
| Sn–O | 2.510 | 1 | 0.0064 | 0.0130 | 0.0231 | 0.0337 | 0.0499 | 0.0661 | −19% |
| Sn–O | 2.649 | 1 | 0.0081 | 0.0186 | 0.0342 | 0.0503 | 0.0747 | 0.0993 | −37% |
| Sn–O | 2.695 | 1 | 0.0056 | 0.0115 | 0.0205 | 0.0298 | 0.0439 | 0.0582 | −4% |
| Sn–O | 2.785 | 1 | 0.0064 | 0.0130 | 0.0230 | 0.0336 | 0.0496 | 0.0658 | −8% |
| Sn–O | 2.814 | 1 | 0.0055 | 0.0110 | 0.0194 | 0.0282 | 0.0416 | 0.0551 | −6% |
| Sn–O | 2.890 | 1 | 0.0061 | 0.0118 | 0.0208 | 0.0302 | 0.0446 | 0.0592 | −3% |

Where a shell is narrow, a measurement sees its thermal σ² and the static variance of its lengths added together. By kind, and split at any gap of over 0.2 Å, these are:

| Pair | Contacts in the primitive cell | Mean length (Å) | Static variance (Å²) | Thermal σ² at 20 K (Å²) | At 300 K | Range of lengths (Å) | Range of σ² at 300 K |
| --- | --- | --- | --- | --- | --- | --- | --- |
| B–O | 48 | 1.474 | 0.0025 | 0.0028 | 0.0030 | 1.410 to 1.567 | 0.0025 to 0.0043 |
| Sr–B from 3.08 Å | 32 | 3.397 | 0.0393 | 0.0036 | 0.0081 | 3.079 to 3.707 | 0.0064 to 0.0103 |
| Sr–B from 4.08 Å | 4 | 4.087 | 0.0000 | 0.0037 | 0.0080 | 4.083 to 4.092 | 0.0078 to 0.0083 |
| Sr–O | 20 | 2.702 | 0.0151 | 0.0043 | 0.0101 | 2.478 to 2.870 | 0.0056 to 0.0165 |
| Sn–O | 8 | 2.620 | 0.0438 | 0.0056 | 0.0276 | 2.281 to 2.890 | 0.0060 to 0.0503 |

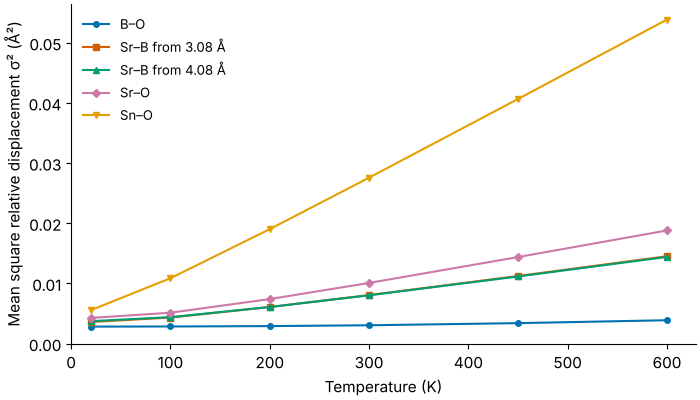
The mean σ² of each kind of near contact in F1. A stiff bond has a small value that rises slowly.

### Pair distribution

Every pair within 13.5 Å adds a Gaussian of variance σ² at its distance. With ρᵢⱼ(r) the pairs of two elements per Å and per atom, each counted from both of its atoms, ρ the atoms per Å³ and w an element's weight, G(r) = Σ wᵢ·wⱼ·ρᵢⱼ(r)/(⟨w⟩²·r) − 4πr·ρ. Here ρ = 1/8.355. For X-rays w is taken as the atomic number, and for neutrons it is the natural element's scattering length in pymatgen's table. At 300 K, in 1/Å²:

| r (Å) | X-rays | neutrons |
| --- | --- | --- |
| 1.20 | −1.80 | −1.80 |
| 1.30 | −1.80 | −1.61 |
| 1.40 | 0.98 | 4.92 |
| 1.50 | 0.96 | 5.06 |
| 1.60 | −1.41 | −0.15 |
| 1.70 | −2.51 | −2.44 |
| 1.80 | −2.71 | −2.71 |
| 1.90 | −2.86 | −2.86 |
| 2.00 | −3.00 | −3.01 |
| 2.10 | −3.07 | −3.13 |
| 2.20 | −2.59 | −2.89 |
| 2.30 | 0.18 | 0.73 |
| 2.40 | 3.62 | 5.73 |
| 2.50 | 1.75 | 2.45 |
| 2.60 | 0.26 | 0.43 |
| 2.70 | 1.39 | 1.01 |
| 2.80 | 0.77 | −0.33 |
| 2.90 | −0.42 | −1.26 |
| 3.00 | 0.57 | 0.39 |
| 3.10 | 2.74 | 2.32 |
| 3.20 | 2.91 | 2.33 |
| 3.30 | 1.00 | 0.32 |
| 3.40 | −0.50 | −1.39 |
| 3.50 | −0.97 | −1.38 |
| 3.60 | −1.76 | −1.98 |
| 3.70 | −1.75 | −0.93 |
| 3.80 | −1.41 | 0.55 |
| 3.90 | −0.75 | −0.42 |
| 4.00 | −0.20 | −1.52 |
| 4.10 | 0.44 | −1.14 |
| 4.20 | 1.64 | 0.30 |
| 4.30 | 1.48 | 0.59 |
| 4.40 | 2.93 | 2.46 |
| 4.50 | 3.18 | 2.54 |
| 4.60 | 0.69 | −0.33 |
| 4.70 | −0.64 | −0.92 |
| 4.80 | −1.50 | −0.71 |
| 4.90 | −2.38 | −0.97 |
| 5.00 | −2.31 | 0.18 |
| 5.10 | −2.51 | 0.60 |
| 5.20 | −2.94 | −0.70 |
| 5.30 | −2.38 | −1.05 |
| 5.40 | −1.45 | −0.61 |
| 5.50 | −1.14 | −0.36 |
| 5.60 | −1.51 | −0.98 |
| 5.70 | −1.09 | −0.77 |
| 5.80 | −0.56 | −1.00 |
| 5.90 | −0.27 | −1.87 |
| 6.00 | 2.88 | −0.44 |
| 6.10 | 8.58 | 4.58 |
| 6.20 | 9.12 | 6.19 |
| 6.30 | 3.82 | 2.05 |
| 6.40 | −0.08 | −0.22 |
| 6.50 | −1.61 | −1.12 |
| 6.60 | −1.10 | −0.88 |
| 6.70 | 0.01 | −0.34 |
| 6.80 | 0.52 | 0.06 |
| 6.90 | 0.61 | 0.44 |
| 7.00 | −0.10 | 0.14 |
| 7.10 | −0.85 | −0.21 |
| 7.20 | −1.62 | −0.40 |
| 7.30 | −2.23 | −0.27 |
| 7.40 | −2.19 | 0.16 |
| 7.50 | −2.10 | 0.64 |
| 7.60 | −2.87 | −0.46 |
| 7.70 | −3.69 | −2.37 |
| 7.80 | −3.53 | −3.24 |
| 7.90 | −2.86 | −2.98 |
| 8.00 | −2.29 | −2.77 |

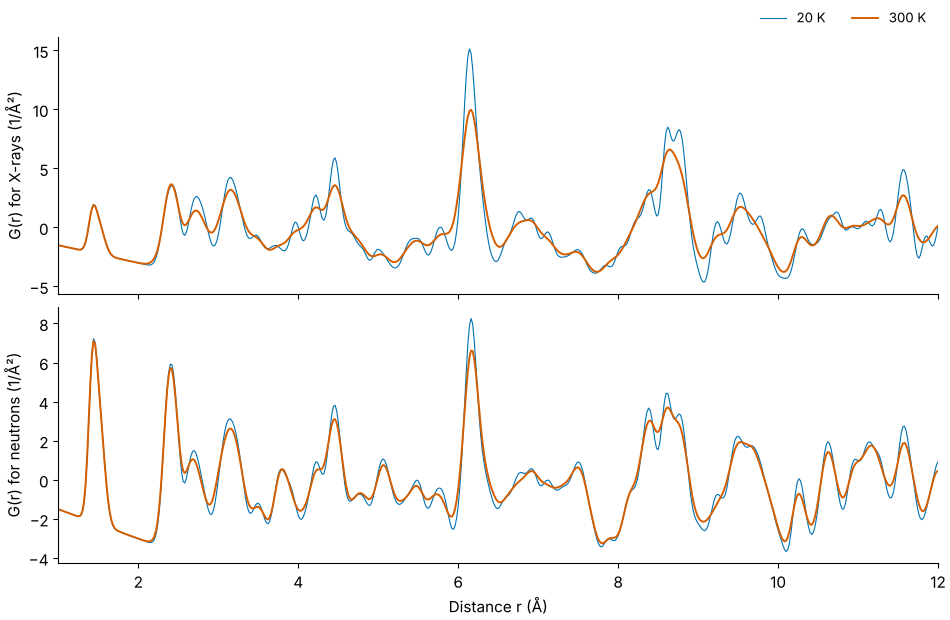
The reduced pair distribution function of F1 at 20 and 300 K, weighted for X-rays and for neutrons. The peaks' widths come from harmonic vibration alone, with no instrument's blur.

### Kinetic energies and isotopes

An atom's kinetic energy K is half of its share of every mode's energy, and its mean force constant is its mass times its mean square angular frequency. K exceeds the classical 3kT/2 by an amount that, when hot, goes as the force constant over the mass, so among one element's sites the stiffest draws the heavy isotopes most. Modes too soft to count elsewhere are given their classical energy here. For a nominal isotope one unit heavier than the element's mean mass m, whether or not it has one, ln β = (K/kT − 3/2)/(m + 1), to first order in the mass. For the first site below at 300 K that is (84.843/25.852 − 1.5)/(10.81 + 1) = 150.88×10⁻³. Between two phases at equilibrium the difference of their 1000 ln β is the vibrational part of the fractionation, per thousand. In the heaviest elements the nucleus's size matters more.

| Element | Atoms | Nearest neighbour (Å) | K at 20 K (meV) | K at 300 K | K at 600 K | Force constant (N/m) | 1000 ln β at 300 K | At 600 K |
| --- | --- | --- | --- | --- | --- | --- | --- | --- |
| B | 1 | 1.436 | 80.407 | 84.843 | 105.697 | 529 | 150.88 | 46.09 |
| B | 1 | 1.415 | 80.607 | 85.067 | 105.958 | 536 | 151.61 | 46.51 |
| B | 1 | 1.436 | 80.158 | 84.729 | 105.703 | 530 | 150.50 | 46.10 |
| B | 1 | 1.420 | 80.180 | 84.654 | 105.654 | 530 | 150.26 | 46.02 |
| B | 1 | 1.432 | 79.941 | 84.575 | 105.617 | 529 | 150.00 | 45.95 |
| B | 1 | 1.414 | 80.314 | 84.771 | 105.735 | 531 | 150.64 | 46.15 |
| B | 1 | 1.424 | 80.271 | 84.706 | 105.603 | 527 | 150.43 | 45.93 |
| B | 1 | 1.418 | 80.612 | 84.971 | 105.814 | 532 | 151.30 | 46.28 |
| B | 1 | 1.435 | 80.343 | 84.746 | 105.612 | 527 | 150.56 | 45.95 |
| B | 1 | 1.410 | 80.431 | 84.821 | 105.734 | 531 | 150.81 | 46.15 |
| B | 1 | 1.442 | 80.884 | 85.261 | 105.977 | 534 | 152.25 | 46.54 |
| B | 1 | 1.417 | 80.179 | 84.684 | 105.701 | 531 | 150.36 | 46.09 |
| O | 1 | 1.424 | 55.766 | 65.554 | 93.327 | 431 | 60.93 | 17.94 |
| O | 1 | 1.522 | 58.768 | 66.731 | 93.651 | 434 | 63.61 | 18.31 |
| O | 1 | 1.410 | 56.736 | 66.364 | 93.894 | 448 | 62.77 | 18.59 |
| O | 1 | 1.511 | 59.177 | 67.048 | 93.856 | 440 | 64.33 | 18.55 |
| O | 1 | 1.436 | 53.576 | 64.251 | 92.637 | 414 | 57.97 | 17.16 |
| O | 1 | 1.429 | 56.047 | 65.753 | 93.459 | 435 | 61.38 | 18.09 |
| O | 1 | 1.418 | 57.033 | 66.500 | 93.942 | 449 | 63.08 | 18.64 |
| O | 1 | 1.420 | 56.571 | 66.256 | 93.844 | 447 | 62.53 | 18.53 |
| O | 1 | 1.511 | 58.835 | 66.830 | 93.729 | 436 | 63.83 | 18.40 |
| O | 1 | 1.415 | 56.729 | 66.406 | 93.933 | 450 | 62.87 | 18.63 |
| O | 1 | 1.516 | 58.807 | 66.873 | 93.767 | 437 | 63.93 | 18.44 |
| O | 1 | 1.448 | 52.991 | 63.602 | 92.126 | 398 | 56.49 | 16.58 |
| O | 1 | 1.431 | 57.049 | 66.417 | 93.851 | 446 | 62.89 | 18.54 |
| O | 1 | 1.417 | 56.558 | 66.149 | 93.722 | 443 | 62.28 | 18.39 |
| O | 1 | 1.450 | 54.425 | 64.297 | 92.435 | 404 | 58.07 | 16.93 |
| O | 1 | 1.414 | 56.179 | 66.016 | 93.718 | 444 | 61.98 | 18.39 |
| O | 1 | 1.531 | 58.479 | 66.526 | 93.522 | 430 | 63.14 | 18.17 |
| O | 1 | 1.533 | 58.506 | 66.546 | 93.536 | 430 | 63.19 | 18.18 |
| O | 1 | 1.441 | 52.790 | 63.667 | 92.225 | 401 | 56.64 | 16.69 |
| O | 1 | 1.450 | 54.960 | 64.666 | 92.641 | 410 | 58.91 | 17.16 |
| O | 1 | 1.423 | 56.902 | 66.496 | 93.976 | 451 | 63.07 | 18.68 |
| Sr | 1 | 2.478 | 12.338 | 40.306 | 78.345 | 111 | 0.67 | 0.17 |
| Sr | 1 | 2.487 | 12.300 | 40.298 | 78.341 | 111 | 0.66 | 0.17 |
| Sn | 1 | 2.281 | 9.032 | 39.802 | 78.099 | 105 | 0.33 | 0.09 |

## Limits

As a test, six supercells were drawn from the harmonic phonons' own distribution of displacements, with zero-point motion. This is the rms force that the harmonic constants miss in them, as a share of the whole, at the first of 100, 300 and 600 K where it passes 40%. The test's supercell is smaller than the phonons', and has harmonic constants of its own. A large share need not shift an element's mean frequency much.

| T (K) | All atoms of F1 | B | O | Sr | Sn |
| --- | --- | --- | --- | --- | --- |
| 300 | 22% | 22% | 21% | 21% | 53% |

The motion is harmonic, so the peaks are symmetric. These values have no error bar of their own. For Sn in F1 53% of the rms force isn't harmonic at 300 K, so that element's motion is rough from there. No separate long-range electric term is added to the phonons, so the splitting of longitudinal from transverse optical modes is missing at Γ and rough near it. Neutrons are strongly absorbed by natural B, and that absorption is left out.
